# Isotope shifts of the vibrations: Rb3Sb5Br28, polymorph S1

The nominal charges in Rb3Sb5Br28 are Rb +1, Sb +5 and Br -1.

The modes are from r²SCAN+rVV10, in our DFT code.

Changing an isotope changes the masses and leaves the force constants alone, so the shifts show which atoms each line belongs to. The dynamical matrix was built again from the force constants that were calculated for the vibrations at Γ, with each of the elements below in turn given another mass, and modes were paired by the overlap of their eigenvectors. A star marks a pair whose squared overlap is under 0.7, where the new mass mixes neighbouring modes and the shift means little. The masses are physical constants.

| Element | Usual mass (amu) | Substituted mass (amu) |
| --- | --- | --- |
| Br | 79.904 | 80.916 |
| Rb | 85.468 | 86.909 |
| Sb | 121.760 | 122.904 |

| cm⁻¹ | Symmetry | Br's share (%), and shift with ⁸¹Br (cm⁻¹) | Rb's share (%), and shift with ⁸⁷Rb (cm⁻¹) | Sb's share (%), and shift with ¹²³Sb (cm⁻¹) |
| --- | --- | --- | --- | --- |
| 13.7 | A | 72, -0.06 | 3, 0.00 | 25, -0.02 |
| 17.3 | A | 73, -0.08 | 4, -0.01 | 22, -0.02 |
| 22.0 | A | 79, -0.11 | 9, -0.02 | 13, -0.01 |
| 24.4 | A | 79, -0.12 | 7, -0.01 | 14, -0.02 |
| 25.1 | A | 66, -0.10 | 13, -0.03 | 20, -0.02 |
| 26.6 | A | 82, -0.14 | 6, -0.01 | 12, -0.01 |
| 28.2 | A | 68, -0.12 | 16, -0.04 | 15, -0.02 |
| 28.7 | A | 78, -0.14 | 7, -0.02 | 15, -0.02 |
| 31.2 | A | 86, -0.17 | 5, -0.01 | 9, -0.01 |
| 31.8 | A | 71, -0.14 | 8, -0.02 | 21, -0.03 |
| 33.2 | A | 74, -0.15 | 10, -0.03 | 15, -0.02 |
| 33.8 | A | 78, -0.16 | 6, -0.02 | 17, -0.03 |
| 35.3 | A | 79, -0.18 | 10, -0.03 | 10, -0.02 |
| 37.3 | A | 80, -0.19 | 13, -0.04 | 7, -0.01 |
| 37.9 | A | 83, -0.20 | 12, -0.04 | 5, -0.01 |
| 38.4 | A | 85, -0.21 | 6, -0.02 | 9, -0.02 |
| 39.8 | A | 78, -0.20 | 11, -0.04 | 11, -0.02 |
| 40.9 | A | 82, -0.21 | 6, -0.02 | 12, -0.02 |
| 41.7 | A | 83, -0.22 | 10, -0.03 | 8, -0.01 |
| 42.4 | A | 82, -0.22 | 8, -0.03 | 9, -0.02 |
| 43.7 | A | 80, -0.22 | 12, -0.04 | 8, -0.02 |
| 45.4 | A | 87, -0.25 | 8, -0.03 | 5, -0.01 |
| 46.2 | A | 84, -0.24 | 8, -0.03 | 8, -0.02 |
| 46.7 | A | 81, -0.24 | 12, -0.05 | 7, -0.02 |
| 47.7 | A | 74, -0.23 | 22, -0.09 | 4, -0.01 |
| 48.0 | A | 81, -0.24 | 9, -0.03 | 10, -0.02 |
| 49.8 | A | 75, -0.24 | 21, -0.09 | 3, -0.01 |
| 50.7 | A | 78, -0.25 | 13, -0.06 | 9, -0.02 |
| 51.3 | A | 72, -0.23 | 23, -0.10 | 5, -0.01 |
| 51.9 | A | 52, -0.17 | 41, -0.17 | 7, -0.02 |
| 54.4 | A | 51, -0.18 | 45, -0.21 | 4, -0.01 |
| 55.2 | A | 69, -0.24 | 21, -0.10 | 10, -0.03 |
| 55.5 | A | 39, -0.13 | 54, -0.24 | 6, -0.02 |
| 56.2 | A | 69, -0.24 | 25, -0.12 | 6, -0.02 |
| 57.7 | A | 62, -0.22 | 31, -0.15 | 7, -0.02 |
| 58.7 | A | 59, -0.22 | 28, -0.14 | 13, -0.03 |
| 60.4 | A | 46, -0.17 | 50, -0.25 | 4, -0.01 |
| 60.9 | A | 75, -0.29 | 18, -0.10 | 7, -0.02 |
| 62.0 | A | 67, -0.26 | 29, -0.15 | 4, -0.01 |
| 62.8 | A | 59, -0.23 | 36, -0.18 | 4, -0.01 |
| 66.0 | A | 65, -0.27 | 29, -0.16 | 6, -0.02 |
| 69.0 | A | 68, -0.30 | 30, -0.17 | 3, -0.01 |
| 72.6 | A | 93, -0.42 | 6, -0.04 | 1, 0.00 |
| 74.5 | A | 87, -0.41 | 12, -0.08 | 1, 0.00 |
| 75.0 | A | 83, -0.39 | 16, -0.10 | 1, 0.00 |
| 75.5 | A | 81, -0.38 | 18, -0.11 | 1, 0.00 |
| 76.8 | A | 97, -0.47 | 2, -0.01 | 1, 0.00 |
| 78.6 | A | 91, -0.45 | 2, -0.01 | 7, -0.03 |
| 79.7 | A | 97, -0.48 | 1, -0.01 | 2, -0.01 |
| 81.3 | A | 89, -0.45 | 10, -0.07 | 1, 0.00 |
| 82.6 | A | 91, -0.47 | 8, -0.05 | 1, -0.01 |
| 84.9 | A | 90, -0.48 | 6, -0.04 | 4, -0.02 |
| 85.5 | A | 85, -0.46 | 3, -0.02 | 11, -0.04 |
| 87.4 | A | 94, -0.52 | 4, -0.03 | 2, -0.01 |
| 89.0 | A | 86, -0.48 | 8, -0.06 | 6, -0.02 |
| 90.4 | A | 88, -0.50 | 7, -0.05 | 5, -0.02 |
| 92.7 | A | 90, -0.52 | 2, -0.01 | 9, -0.04 |
| 95.0 | A | 94, -0.56 | 2, -0.02 | 3, -0.01 |
| 96.1 | A | 92, -0.55 | 7, -0.05 | 1, -0.01 |
| 100.4 | A | 97, -0.61 | 1, -0.01 | 2, -0.01 |
| 100.9 | A | 97, -0.61 | 1, -0.01 | 2, -0.01 |
| 101.5 | A | 83, -0.53 | 1, -0.01 | 16, -0.08 |
| 103.1 | A | 96, -0.62 | 2, -0.02 | 2, -0.01 |
| 104.4 | A | 95, -0.62 | 3, -0.02 | 3, -0.01 |
| 105.0 | A | 90, -0.59 | 1, -0.01 | 9, -0.05 |
| 107.1 | A | 80, -0.54 | 0, 0.00 | 20, -0.10 |
| 107.6 | A | 90, -0.60 | 1, -0.01 | 10, -0.05 |
| 108.3 | A | 95, -0.64 | 2, -0.02 | 4, -0.02 |
| 109.6 | A | 86, -0.59 | 1, -0.01 | 13, -0.07 |
| 110.5 | A | 91, -0.63 | 1, -0.01 | 8, -0.04 |
| 112.5 | A | 86, -0.60 | 1, -0.01 | 13, -0.07 |
| 114.6 | A | 84, -0.60 | 3, -0.03 | 14, -0.07 |
| 115.8 | A | 80, -0.59 | 1, -0.01 | 18, -0.10 |
| 117.9 | A | 82, -0.61 | 1, -0.01 | 17, -0.09 |
| 119.4 | A | 81, -0.61 | 0, 0.00 | 18, -0.10 |
| 120.1 | A | 84, -0.64 | 1, -0.01 | 15, -0.08 |
| 120.8 | A | 81, -0.61 | 1, -0.01 | 18, -0.10 |
| 123.0 | A | 81, -0.62 | 1, -0.01 | 19, -0.11 |
| 126.0 | A | 88, -0.70 | 2, -0.02 | 10, -0.06 |
| 160.8 | A | 98, -0.99 | 0, 0.00 | 2, -0.01 |
| 162.2 | A | 99, -1.00 | 0, 0.00 | 1, -0.01 |
| 166.7 | A | 99, -1.04 | 0, 0.00 | 1, -0.01 |
| 167.0 | A | 99, -1.04 | 0, 0.00 | 1, -0.01 |
| 168.2 | A | 99, -1.04 | 0, 0.00 | 1, -0.01 |
| 170.6 | A | 99, -1.06 | 0, 0.00 | 1, -0.01 |
| 178.0 | A | 99, -1.11 | 0, 0.00 | 1, -0.01 |
| 179.7 | A | 100, -1.12 | 0, 0.00 | 0, 0.00 |
| 185.0 | A | 99, -1.15 | 0, 0.00 | 1, -0.01 |
| 211.8 | A | 54, -0.72 | 0, 0.00 | 45, -0.45 |
| 213.4 | A | 56, -0.74 | 0, 0.00 | 44, -0.44 |
| 215.2 | A | 53, -0.72 | 0, 0.00 | 47, -0.47 |
| 217.9 | A | 54, -0.73 | 0, 0.00 | 46, -0.47 |
| 220.1 | A | 50, -0.70 | 0, 0.00 | 50, -0.51 |
| 221.7 | A | 56, -0.78 | 0, 0.00 | 44, -0.45 |
| 224.7 | A | 48, -0.68 | 0, 0.00 | 52, -0.55 |
| 224.7 | A | 48, -0.67 | 0, 0.00 | 51, -0.53 |
| 227.1 | A | 46, -0.65 | 0, 0.00 | 54, -0.57 |
| 230.2 | A | 50, -0.72 | 0, 0.00 | 50, -0.54 |
| 233.9 | A | 47, -0.69 | 0, 0.00 | 53, -0.58 |
| 235.7 | A | 57, -0.85 | 0, 0.00 | 43, -0.47 |
| 238.2 | A | 49, -0.73 | 0, 0.00 | 51, -0.56 |
| 240.9 | A | 49, -0.75 | 0, 0.00 | 50, -0.57 |
| 244.2 | A | 59, -0.90 | 0, 0.00 | 41, -0.47 |
| 262.1 | A | 94, -1.54 | 0, 0.00 | 6, -0.07 |
| 265.6 | A | 94, -1.57 | 0, 0.00 | 6, -0.07 |

For a small change of mass, or a mode that the element dominates, and unless the mode mixes with a near one of its own symmetry, a shift is close to ω[√(1 − s(1 − m/m′)) − 1], where m and m′ are the two masses and s is the element's share of the kinetic energy. That is exact for a diatomic molecule, and for any mode to first order in the change of mass. For the mode at 266 cm⁻¹ (A) with ⁸¹Br that is 265.6 × [√(1 − 0.941 × 0.0125) − 1] = -1.57 cm⁻¹, against -1.57 from the whole matrix. The shifts are harmonic, and leave out the change of volume and the disorder of a mixture of isotopes.

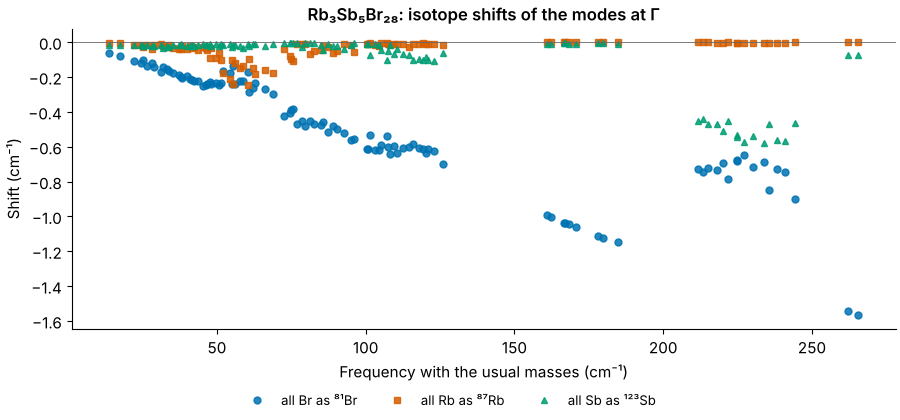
How far each real mode at Γ of polymorph S1 of Rb3Sb5Br28 moves when all atoms of one element are given another isotope's mass.
